# The melt: density, structure, diffusion, conductivity and viscosity: GdHoScSnBr11, polymorph F1

The nominal charges in GdHoScSnBr11 are Gd +3, Ho +3, Sc +3, Sn +2 and Br -1.

Classical molecular dynamics of the melt in a learned interatomic potential, with diffusion from mean squared displacements and viscosity from the Green–Kubo relation. A melt has no memory of a polymorph, so this holds for the composition. The box holds 360 atoms for 82 ps, so the melt cannot part into two liquids or lose a gas as a real one might, and diffusion in so small a box is somewhat too slow. The nuclei are classical, and the potential has no explicit electrons.

A box of 360 atoms was melted at 1712 K and drawn out into a cube. Copies were run at 1.05, 1.2 and 1.35 times 1190 K, from which a slab of polymorph F1 showed signs of melting beside its melt in the runs on the crystal. The melting point may lie well below that. Each settled for 12 ps and was measured for 20 ps at zero pressure, and then ran for 50 ps at its mean volume with a weak thermostat. The time step was 3 fs.

A run is left out if it swelled to over 2.5 times the volume of the crystal at rest, as when something boils off, or if its volume drifted steadily by over 6% from the first three tenths of the measured stretch to the last three. So is any run hotter than one that swelled.

| T (K) | Volume over the crystal's | Drift (%) | Kept |
| --- | --- | --- | --- |
| 1250 | 1.52 ± 0.02 | -3.5 | yes |
| 1430 | 1.61 ± 0.04 | -6.4 | no |
| 1610 | 1.77 ± 0.07 | 8.7 | no |

At 1250 K the volume still changed by over 3%, so the values there are rough.

## Density and heat capacity

The enthalpy is measured from the crystal at rest, whose volume is 30.39 Å³ per atom. Errors are from five blocks, and are doubled, since a melt's blocks are correlated. The density is 1.66054 × 90.986/V, where 90.986 is the mean atomic mass.

| T set (K) | T found (K) | Enthalpy (meV/atom) | V (Å³/atom) | Density (g/cm³) |
| --- | --- | --- | --- | --- |
| 1250 | 1240 | 461.8 ± 9.9 | 46.08 ± 0.59 | 3.279 ± 0.042 |

A melt that is still settling, or boiling, shows a drift. These are successive tenths of each measured stretch, as the enthalpy and V.

| Tenth | 1250 K |
| --- | --- |
| 1 | 447.5, 46.63 |
| 2 | 448.5, 46.60 |
| 3 | 457.2, 47.23 |
| 4 | 450.2, 46.23 |
| 5 | 460.8, 45.80 |
| 6 | 474.3, 46.51 |
| 7 | 468.2, 46.24 |
| 8 | 459.9, 45.36 |
| 9 | 484.5, 45.25 |
| 10 | 467.0, 44.94 |

## Structure

g(r) is the density of one element's atoms at a distance r from another's, over their mean density. It was gathered in steps of 0.05 Å, and is printed in steps of 0.1 Å from the first that isn't empty.

At 1250 K:

| r (Å) | Br–Br | Br–Gd | Br–Ho | Br–Sc | Br–Sn | Gd–Gd | Gd–Ho | Gd–Sc | Gd–Sn | Ho–Ho | Ho–Sc | Ho–Sn | Sc–Sc | Sc–Sn | Sn–Sn |
| --- | --- | --- | --- | --- | --- | --- | --- | --- | --- | --- | --- | --- | --- | --- | --- |
| 2.15 | 0 | 0 | 0 | 0.03 | 0 | 0 | 0 | 0 | 0 | 0 | 0 | 0 | 0 | 0 | 0 |
| 2.25 | 0 | 0 | 0 | 0.55 | 0.03 | 0 | 0 | 0 | 0 | 0 | 0 | 0 | 0 | 0 | 0 |
| 2.35 | 0 | 0.03 | 0.08 | 3.26 | 0.35 | 0 | 0 | 0 | 0 | 0 | 0 | 0 | 0 | 0 | 0 |
| 2.45 | 0 | 0.47 | 0.89 | 6.52 | 1.41 | 0 | 0 | 0 | 0 | 0 | 0 | 0 | 0 | 0 | 0 |
| 2.55 | 0 | 2.10 | 3.30 | 8.04 | 2.76 | 0 | 0 | 0 | 0 | 0 | 0 | 0 | 0 | 0 | 0 |
| 2.65 | 0 | 4.90 | 6.30 | 6.49 | 3.44 | 0 | 0 | 0 | 0 | 0 | 0 | 0 | 0 | 0 | 0 |
| 2.75 | 0 | 6.78 | 7.55 | 4.69 | 3.38 | 0 | 0 | 0 | 0 | 0 | 0 | 0 | 0 | 0 | 0 |
| 2.85 | 0.01 | 6.54 | 6.25 | 3.02 | 2.91 | 0 | 0 | 0 | 0 | 0 | 0 | 0 | 0 | 0 | 0 |
| 2.95 | 0.05 | 5.34 | 4.62 | 1.58 | 2.40 | 0 | 0 | 0 | 0 | 0 | 0 | 0 | 0 | 0 | 0 |
| 3.05 | 0.17 | 3.42 | 2.73 | 0.90 | 1.98 | 0 | 0 | 0 | 0 | 0 | 0 | 0.02 | 0.08 | 0.02 | 0 |
| 3.15 | 0.37 | 2.29 | 1.63 | 0.60 | 1.54 | 0 | 0 | 0 | 0.04 | 0 | 0.02 | 0 | 0.04 | 0.02 | 0.07 |
| 3.25 | 0.76 | 1.35 | 1.05 | 0.41 | 1.30 | 0.03 | 0 | 0.03 | 0.02 | 0 | 0.03 | 0.03 | 0.07 | 0.07 | 0 |
| 3.35 | 1.17 | 0.84 | 0.68 | 0.29 | 1.17 | 0 | 0 | 0.11 | 0.10 | 0 | 0.18 | 0.08 | 0.29 | 0.06 | 0.13 |
| 3.45 | 1.64 | 0.55 | 0.48 | 0.23 | 0.99 | 0 | 0.08 | 0.32 | 0.14 | 0.18 | 0.24 | 0.17 | 0.46 | 0.11 | 0.24 |
| 3.55 | 1.95 | 0.44 | 0.33 | 0.19 | 0.88 | 0.09 | 0.17 | 0.57 | 0.33 | 0.37 | 0.70 | 0.21 | 0.57 | 0.30 | 0.09 |
| 3.65 | 2.13 | 0.32 | 0.28 | 0.17 | 0.86 | 0.11 | 0.24 | 0.79 | 0.39 | 0.76 | 0.86 | 0.34 | 1.32 | 0.57 | 0.35 |
| 3.75 | 2.21 | 0.31 | 0.22 | 0.17 | 0.76 | 0.38 | 0.46 | 1.05 | 0.54 | 0.79 | 1.18 | 0.36 | 1.39 | 0.67 | 0.31 |
| 3.85 | 2.15 | 0.27 | 0.22 | 0.20 | 0.68 | 0.46 | 0.63 | 1.45 | 0.83 | 1.19 | 1.48 | 0.78 | 1.41 | 0.77 | 0.32 |
| 3.95 | 1.99 | 0.26 | 0.23 | 0.22 | 0.68 | 0.92 | 1.04 | 1.57 | 0.80 | 1.81 | 1.63 | 0.85 | 1.59 | 1.07 | 0.95 |
| 4.05 | 1.82 | 0.27 | 0.22 | 0.24 | 0.67 | 1.47 | 1.48 | 1.76 | 1.21 | 2.02 | 1.91 | 1.33 | 1.47 | 1.18 | 0.84 |
| 4.15 | 1.68 | 0.28 | 0.26 | 0.28 | 0.66 | 1.34 | 1.62 | 1.74 | 1.28 | 2.41 | 1.96 | 1.47 | 1.37 | 1.10 | 1.01 |
| 4.25 | 1.45 | 0.31 | 0.27 | 0.33 | 0.65 | 2.22 | 2.18 | 1.64 | 1.32 | 2.56 | 1.64 | 1.63 | 1.20 | 1.46 | 0.98 |
| 4.35 | 1.29 | 0.31 | 0.32 | 0.40 | 0.65 | 2.45 | 2.14 | 1.58 | 1.43 | 2.23 | 1.56 | 1.30 | 0.84 | 1.35 | 0.95 |
| 4.45 | 1.20 | 0.40 | 0.40 | 0.49 | 0.67 | 1.93 | 1.67 | 1.29 | 1.34 | 1.73 | 1.17 | 1.39 | 0.75 | 1.32 | 0.97 |
| 4.55 | 1.06 | 0.41 | 0.41 | 0.55 | 0.64 | 2.06 | 1.86 | 1.28 | 1.25 | 1.87 | 1.13 | 1.40 | 0.91 | 1.36 | 1.13 |
| 4.65 | 0.97 | 0.48 | 0.49 | 0.62 | 0.65 | 1.89 | 1.34 | 1.00 | 1.18 | 1.27 | 1.08 | 1.36 | 0.50 | 1.20 | 0.85 |
| 4.75 | 0.90 | 0.56 | 0.56 | 0.62 | 0.69 | 1.54 | 1.23 | 1.02 | 1.32 | 1.24 | 0.94 | 1.29 | 0.74 | 1.10 | 1.01 |
| 4.85 | 0.83 | 0.63 | 0.63 | 0.72 | 0.71 | 1.69 | 1.41 | 0.88 | 1.11 | 1.04 | 0.83 | 1.07 | 0.75 | 1.18 | 1.06 |
| 4.95 | 0.82 | 0.68 | 0.67 | 0.82 | 0.76 | 1.74 | 1.22 | 0.88 | 1.27 | 0.99 | 0.72 | 1.35 | 0.63 | 1.42 | 1.25 |
| 5.05 | 0.81 | 0.73 | 0.77 | 0.87 | 0.78 | 1.50 | 1.19 | 1.01 | 1.09 | 1.08 | 0.72 | 1.25 | 0.71 | 1.23 | 1.05 |
| 5.15 | 0.80 | 0.81 | 0.85 | 0.92 | 0.85 | 1.38 | 1.14 | 0.90 | 1.16 | 1.02 | 0.73 | 1.20 | 0.54 | 1.20 | 0.99 |
| 5.25 | 0.84 | 0.93 | 0.90 | 0.98 | 0.89 | 1.35 | 1.04 | 0.86 | 1.21 | 0.88 | 0.82 | 1.23 | 0.35 | 1.25 | 1.11 |
| 5.35 | 0.85 | 0.97 | 1.02 | 1.06 | 0.92 | 1.10 | 1.12 | 0.79 | 1.13 | 0.83 | 0.68 | 1.10 | 0.48 | 1.23 | 0.97 |
| 5.45 | 0.87 | 0.99 | 1.04 | 1.11 | 0.94 | 1.17 | 1.05 | 0.65 | 1.03 | 0.75 | 0.67 | 1.23 | 0.40 | 1.10 | 1.19 |
| 5.55 | 0.87 | 1.12 | 1.13 | 1.17 | 1.00 | 1.17 | 0.96 | 0.66 | 1.15 | 0.61 | 0.52 | 1.15 | 0.47 | 1.03 | 1.30 |
| 5.65 | 0.85 | 1.21 | 1.21 | 1.24 | 1.09 | 0.85 | 0.75 | 0.58 | 1.10 | 0.61 | 0.42 | 0.96 | 0.45 | 0.94 | 1.02 |
| 5.75 | 0.84 | 1.24 | 1.27 | 1.22 | 1.10 | 0.86 | 0.72 | 0.55 | 1.06 | 0.50 | 0.43 | 1.00 | 0.43 | 0.84 | 1.04 |
| 5.85 | 0.81 | 1.28 | 1.29 | 1.29 | 1.11 | 0.74 | 0.73 | 0.54 | 0.98 | 0.39 | 0.43 | 0.86 | 0.52 | 0.92 | 0.91 |
| 5.95 | 0.80 | 1.28 | 1.31 | 1.31 | 1.14 | 0.52 | 0.58 | 0.47 | 0.99 | 0.40 | 0.47 | 0.98 | 0.53 | 0.85 | 0.91 |

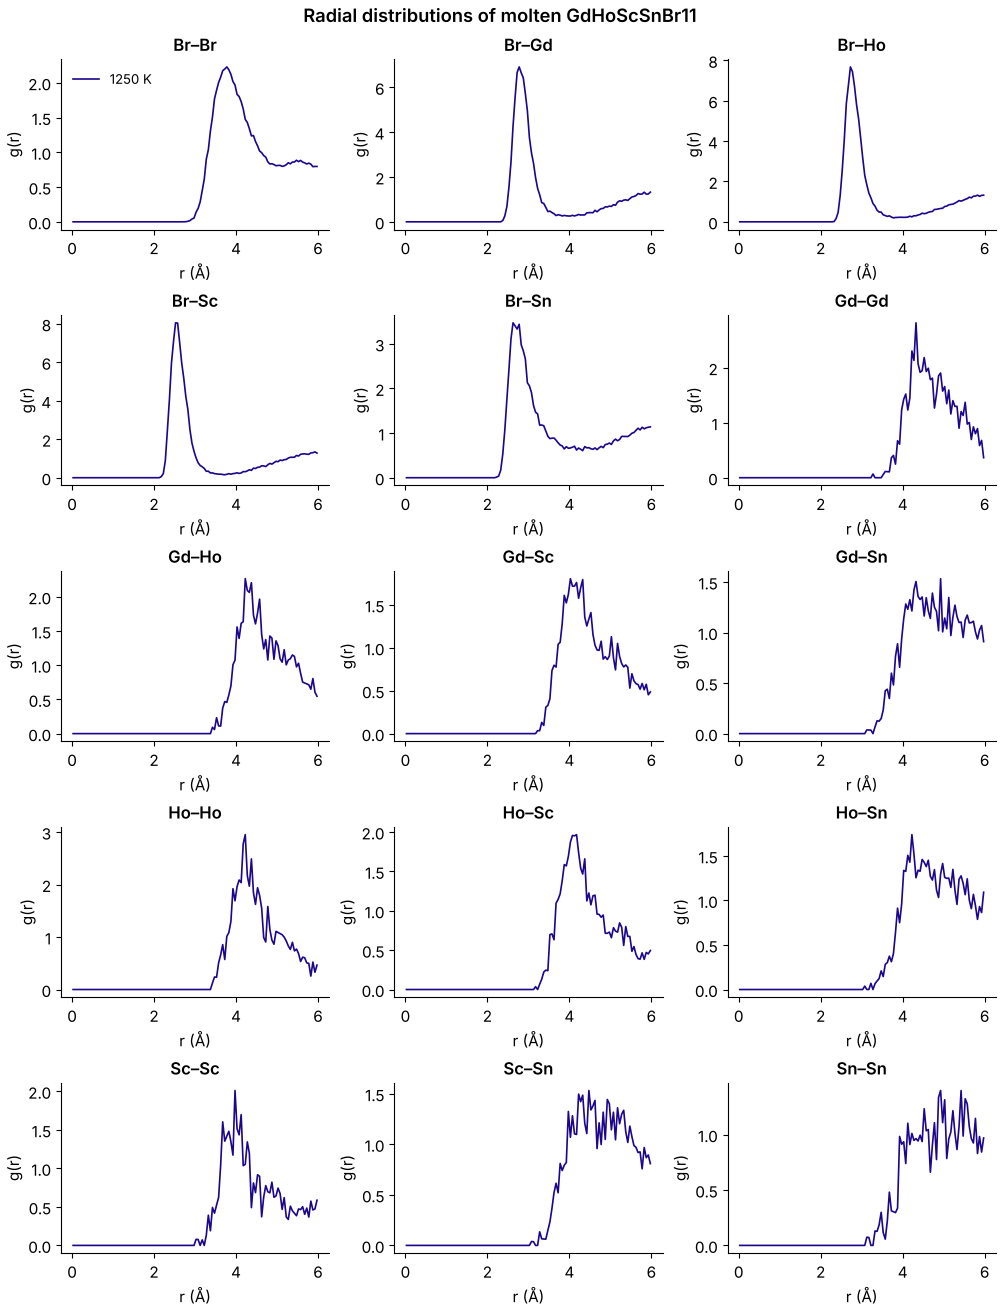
The radial distribution of each pair of elements in molten GdHoScSnBr11, at 1250 K.

The number of neighbours is the integral of 4πr²ρ g(r) out to the minimum after the first peak, on the finer steps. A peak under 0.8 doesn't count, and a pair is left out unless g(r), smoothed, then falls to under 1 and under 0.6 of the peak within the range gathered.

| T (K) | Pair | Peak (Å) | Height | Minimum (Å) | Of the second round the first | Of the first round the second |
| --- | --- | --- | --- | --- | --- | --- |
| 1250 | Br–Br | 3.78 | 2.2 | 5.15 | 9.21 | 9.21 |
| 1250 | Br–Gd | 2.78 | 6.9 | 4.05 | 0.57 | 6.22 |
| 1250 | Br–Ho | 2.73 | 7.7 | 3.85 | 0.54 | 5.96 |
| 1250 | Br–Sc | 2.53 | 8.0 | 3.70 | 0.47 | 5.22 |
| 1250 | Br–Sn | 2.62 | 3.5 | 4.30 | 0.52 | 5.67 |
| 1250 | Ho–Ho | 4.23 | 3.0 | 5.85 | 1.09 | 1.09 |
| 1250 | Ho–Sc | 4.17 | 2.0 | 5.75 | 0.87 | 0.87 |
| 1250 | Ho–Sn | 4.23 | 1.7 | 5.85 | 1.08 | 1.08 |
| 1250 | Sc–Sc | 3.98 | 2.0 | 5.30 | 0.59 | 0.59 |

## Diffusion

The mean squared displacement of Br, in Å²:

| Time (ps) | 1250 K |
| --- | --- |
| 0.1 | 0.28 |
| 0.2 | 0.72 |
| 0.3 | 1.15 |
| 0.4 | 1.54 |
| 0.7 | 2.69 |
| 1.2 | 4.47 |
| 1.9 | 6.69 |
| 3.1 | 10.15 |
| 5.0 | 15.30 |
| 7.5 | 21.85 |
| 10.0 | 28.05 |
| 12.5 | 33.78 |
| 15.0 | 40.11 |
| 17.5 | 46.20 |
| 20.0 | 52.90 |

The mean squared displacement of Gd, in Å²:

| Time (ps) | 1250 K |
| --- | --- |
| 0.1 | 0.14 |
| 0.2 | 0.35 |
| 0.3 | 0.58 |
| 0.4 | 0.78 |
| 0.7 | 1.40 |
| 1.2 | 2.38 |
| 1.9 | 3.60 |
| 3.1 | 5.41 |
| 5.0 | 8.03 |
| 7.5 | 11.65 |
| 10.0 | 15.26 |
| 12.5 | 18.82 |
| 15.0 | 23.03 |
| 17.5 | 26.50 |
| 20.0 | 30.75 |

The mean squared displacement of Ho, in Å²:

| Time (ps) | 1250 K |
| --- | --- |
| 0.1 | 0.13 |
| 0.2 | 0.33 |
| 0.3 | 0.55 |
| 0.4 | 0.74 |
| 0.7 | 1.32 |
| 1.2 | 2.30 |
| 1.9 | 3.50 |
| 3.1 | 5.20 |
| 5.0 | 7.59 |
| 7.5 | 10.88 |
| 10.0 | 14.46 |
| 12.5 | 17.28 |
| 15.0 | 20.53 |
| 17.5 | 24.37 |
| 20.0 | 27.80 |

The mean squared displacement of Sc, in Å²:

| Time (ps) | 1250 K |
| --- | --- |
| 0.1 | 0.21 |
| 0.2 | 0.47 |
| 0.3 | 0.71 |
| 0.4 | 0.95 |
| 0.7 | 1.78 |
| 1.2 | 3.14 |
| 1.9 | 4.87 |
| 3.1 | 7.57 |
| 5.0 | 11.59 |
| 7.5 | 16.17 |
| 10.0 | 20.89 |
| 12.5 | 24.79 |
| 15.0 | 28.64 |
| 17.5 | 32.01 |
| 20.0 | 36.63 |

The mean squared displacement of Sn, in Å²:

| Time (ps) | 1250 K |
| --- | --- |
| 0.1 | 0.20 |
| 0.2 | 0.57 |
| 0.3 | 0.99 |
| 0.4 | 1.41 |
| 0.7 | 2.66 |
| 1.2 | 4.67 |
| 1.9 | 7.26 |
| 3.1 | 11.31 |
| 5.0 | 17.49 |
| 7.5 | 25.79 |
| 10.0 | 32.71 |
| 12.5 | 39.62 |
| 15.0 | 46.92 |
| 17.5 | 54.42 |
| 20.0 | 62.74 |

D is a sixth of the slope between a tenth and four tenths of the run, with an error from resampling the atoms. The table has it in 10⁻⁵ cm²/s, which is a tenth of an Å²/ps.

| Element | 1250 K |
| --- | --- |
| Br | 4.12 ± 0.18 |
| Gd | 2.51 ± 0.31 |
| Ho | 2.22 ± 0.30 |
| Sc | 2.72 ± 0.37 |
| Sn | 4.92 ± 0.61 |

## Ionic conductivity

If the ions moved independently with their nominal charges, σ would be Σ N q² D / (V kT), which is 16.02 S/cm when q is in e, D in Å²/ps, V in Å³ and kT in eV. At 1250 K that is 16.02 × (264 × 1² × 0.4121 + 24 × 3² × 0.2508 + 24 × 3² × 0.2224 + 24 × 3² × 0.2720 + 24 × 2² × 0.4921)/(16587 × 0.1077) = 2.84 S/cm. Ions that are bound in a complex move together and carry less. So the second value uses the growth of the squared total dipole, Σ q r, between 1 and 3 ps, in the place of 6 t Σ N q² D. Its error is from five blocks.

| T (K) | Independent (S/cm) | Dipole's growth over 6 t V (e²/Å ps) | Together (S/cm) |
| --- | --- | --- | --- |
| 1250 | 2.84 ± 0.13 | 3.69e-3 ± 7.46e-4 | 0.55 ± 0.11 |

## Viscosity

The viscosity is V/kT times the integral of a shear stress's correlation with itself. Five independent shear stresses were followed, each in two halves of the run, and the error is the standard error of those ten. The table has the integral in mPa s against its upper limit.

| Limit (ps) | 1250 K |
| --- | --- |
| 0.2 | 0.69 ± 0.04 |
| 0.4 | 0.75 ± 0.09 |
| 0.6 | 0.84 ± 0.11 |
| 0.8 | 0.94 ± 0.12 |
| 1.0 | 1.02 ± 0.12 |
| 1.2 | 1.09 ± 0.14 |
| 1.4 | 1.16 ± 0.15 |
| 1.6 | 1.16 ± 0.16 |
| 1.8 | 1.19 ± 0.17 |
| 2.0 | 1.25 ± 0.17 |
| 2.2 | 1.27 ± 0.19 |
| 2.4 | 1.27 ± 0.21 |
| 2.6 | 1.21 ± 0.22 |
| 2.8 | 1.15 ± 0.26 |
| 3.0 | 1.15 ± 0.29 |
| 3.2 | 1.13 ± 0.31 |
| 3.4 | 1.07 ± 0.32 |
| 3.6 | 1.01 ± 0.36 |
| 3.8 | 1.01 ± 0.39 |
| 4.0 | 1.00 ± 0.42 |

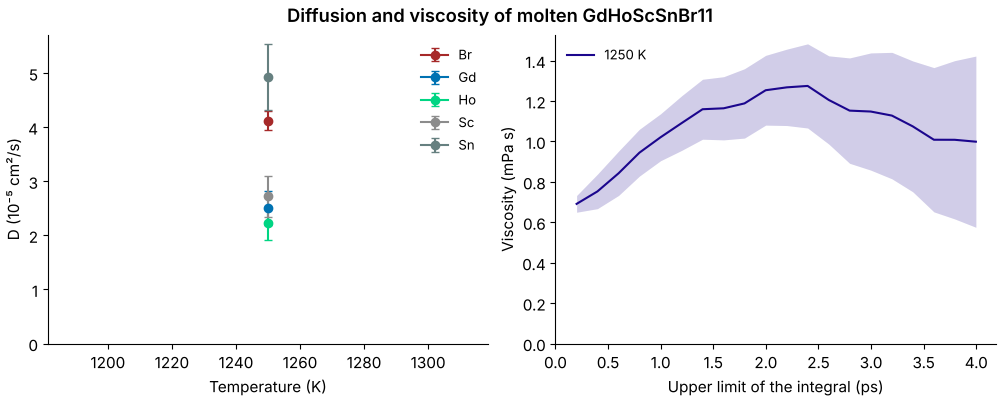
Each element's diffusion coefficient in molten GdHoScSnBr11 at the one temperature that was kept (left), and the Green–Kubo integral of its shear stress with its standard error (right). Its noise grows with the limit, so a viscosity is read from the first stretch that rises by under 15%, if there is one, and leaves out any later drift.

Noise grows with the limit, so the value taken is the mean over the first stretch, from 0.6, 1, 1.4 or 2 ps to twice that, in which the integral rises by under 15%. Half that stretch's change is added to its error in quadrature. Failing such a stretch the last is used, and gives only a lower limit if the rise is larger than the error. At 1250 K it is 1.21 ± 0.19 mPa s, from 1.4 to 2.8 ps.

In the runs of the melt the potential warned, for 80% of the configurations, that its answers are less reliable.
